# Inelastic neutron scattering: Cs6SrCaEuHg2PbCl18, polymorph F4

The nominal charges in Cs6SrCaEuHg2PbCl18 are Cs +1, Sr +2, Ca +2, Eu +2, Hg +2, Pb +2 and Cl -1.

The phonons here are calculated in the learned interatomic potential that was used for the structure search.

A neutron that creates a phonon loses that phonon's energy, so the scattering at each momentum transfer Q maps the spectrum. For one mode of angular frequency ω and eigenvector e, the strength is |Σ b·exp(−Q·U·Q/2)·(Q·e)/√m|²·(n + 1)·ħ/(2ω). Σ runs over the primitive cell's N atoms, b is the natural element's coherent scattering length in pymatgen's table, U the atom's mean square displacement, m its mass and n the mode's occupation. The dynamical matrix is taken at Q with the atoms' positions in its phases, so e already holds the phase factor through which the atoms interfere. S(Q, E) is the sum of the strengths in an energy bin, averaged over the directions of Q, and divided by N and by the bin's width. Modes under 0.1 THz are left out.

Polymorph F4 is an ensemble of orderings, and the values are those of ordering F4-1 (C2, 60 atoms) alone. It stands for 57% of the weight at 300 K, which is its own and that of any other orderings that weren't calculated and are assigned to it. It is periodic, so disorder among the sites isn't included.

## Ordering F4-1

The phonons are the learned potential's, from a supercell of 1260 atoms. In each of 40 shells of Q, 0.25 1/Å thick, 100 vectors were drawn at random. The table gives S(Q, E) in thousandths of fm² per meV and atom, averaged over ranges of Q in 1/Å. Empty rows are skipped. Below the optical modes the scattering comes from few of the vectors, and is the least sure. Warming fills the low modes, but its thermal factor also weakens every one-phonon line, so the warm spectrum can lie under the cold one at high energies.

| Energy (meV) | 20 K, Q 0 to 2 | 20 K, Q 2 to 4 | 20 K, Q 4 to 6 | 20 K, Q 6 to 8 | 20 K, Q 8 to 10 | 300 K, Q 2 to 10 |
| --- | --- | --- | --- | --- | --- | --- |
| 0.0 to 1.0 | 0.9 | 50.0 | 187.7 | 252.9 | 361.7 | 654.8 |
| 1.0 to 2.1 | 12.5 | 100.8 | 283.1 | 366.2 | 666.6 | 809.9 |
| 2.1 to 3.1 | 26.1 | 214.4 | 425.2 | 860.8 | 1085.3 | 1161.3 |
| 3.1 to 4.2 | 41.3 | 355.0 | 802.5 | 1429.1 | 2034.4 | 1699.5 |
| 4.2 to 5.2 | 36.0 | 333.6 | 782.8 | 1330.2 | 1852.3 | 1463.2 |
| 5.2 to 6.2 | 27.8 | 207.6 | 505.8 | 806.0 | 1127.8 | 783.2 |
| 6.2 to 7.3 | 33.9 | 256.2 | 617.0 | 975.0 | 1370.0 | 746.7 |
| 7.3 to 8.3 | 35.7 | 255.0 | 622.3 | 996.0 | 1422.0 | 649.3 |
| 8.3 to 9.4 | 31.1 | 213.4 | 547.3 | 900.5 | 1195.1 | 545.7 |
| 9.4 to 10.4 | 25.7 | 189.8 | 467.4 | 777.4 | 1087.5 | 458.1 |
| 10.4 to 11.4 | 29.7 | 211.6 | 522.6 | 885.9 | 1170.9 | 436.4 |
| 11.4 to 12.5 | 23.8 | 171.9 | 408.7 | 692.3 | 921.0 | 313.4 |
| 12.5 to 13.5 | 18.8 | 122.9 | 307.5 | 529.5 | 717.1 | 227.3 |
| 13.5 to 14.5 | 21.2 | 126.9 | 339.7 | 560.1 | 760.3 | 233.7 |
| 14.5 to 15.6 | 11.1 | 67.5 | 169.6 | 283.7 | 382.9 | 124.9 |
| 15.6 to 16.6 | 4.5 | 28.9 | 72.5 | 138.7 | 171.1 | 59.7 |
| 16.6 to 17.7 | 4.3 | 28.2 | 79.1 | 124.1 | 165.3 | 54.7 |
| 17.7 to 18.7 | 3.5 | 21.4 | 62.4 | 98.6 | 136.2 | 45.2 |
| 18.7 to 19.7 | 3.2 | 23.5 | 56.9 | 95.6 | 134.4 | 45.7 |
| 19.7 to 20.8 | 2.5 | 19.1 | 49.2 | 82.4 | 123.5 | 39.2 |
| 20.8 to 21.8 | 2.6 | 19.2 | 48.1 | 86.9 | 112.9 | 38.2 |
| 21.8 to 22.9 | 2.4 | 13.5 | 32.1 | 58.3 | 89.9 | 25.3 |
| 22.9 to 23.9 | 3.0 | 19.7 | 48.4 | 84.1 | 116.6 | 35.8 |
| 23.9 to 24.9 | 2.2 | 12.4 | 28.7 | 52.2 | 73.2 | 20.5 |
| 24.9 to 26.0 | 2.6 | 15.9 | 44.5 | 70.2 | 99.9 | 27.5 |
| 26.0 to 27.0 | 3.0 | 17.3 | 40.0 | 75.2 | 103.3 | 28.4 |
| 27.0 to 28.1 | 3.0 | 20.4 | 45.0 | 82.2 | 115.7 | 32.0 |
| 28.1 to 29.1 | 5.0 | 28.8 | 68.0 | 123.2 | 181.1 | 47.9 |
| 29.1 to 30.1 | 3.5 | 18.4 | 50.4 | 82.2 | 117.4 | 33.0 |
| 30.1 to 31.2 | 3.7 | 19.4 | 49.4 | 87.0 | 123.0 | 31.5 |
| 31.2 to 32.2 | 2.9 | 16.9 | 45.3 | 74.3 | 101.4 | 26.5 |
| 32.2 to 33.2 | 2.3 | 11.5 | 29.7 | 54.6 | 77.2 | 18.9 |
| 33.2 to 34.3 | 1.4 | 6.4 | 16.8 | 30.9 | 38.1 | 10.2 |
| 34.3 to 35.3 | 3.1 | 15.6 | 38.2 | 70.0 | 97.3 | 23.9 |
| 35.3 to 36.4 | 2.5 | 13.1 | 32.6 | 60.4 | 78.7 | 20.3 |
| 36.4 to 37.4 | 1.9 | 9.6 | 23.0 | 42.5 | 61.1 | 14.3 |
| 37.4 to 38.4 | 0.5 | 3.0 | 7.2 | 13.1 | 19.9 | 4.2 |
| 38.4 to 39.5 | 0.1 | 0.5 | 1.4 | 3.5 | 3.6 | 0.8 |
| 39.5 to 40.5 | 0.9 | 3.9 | 12.0 | 21.8 | 32.2 | 6.4 |

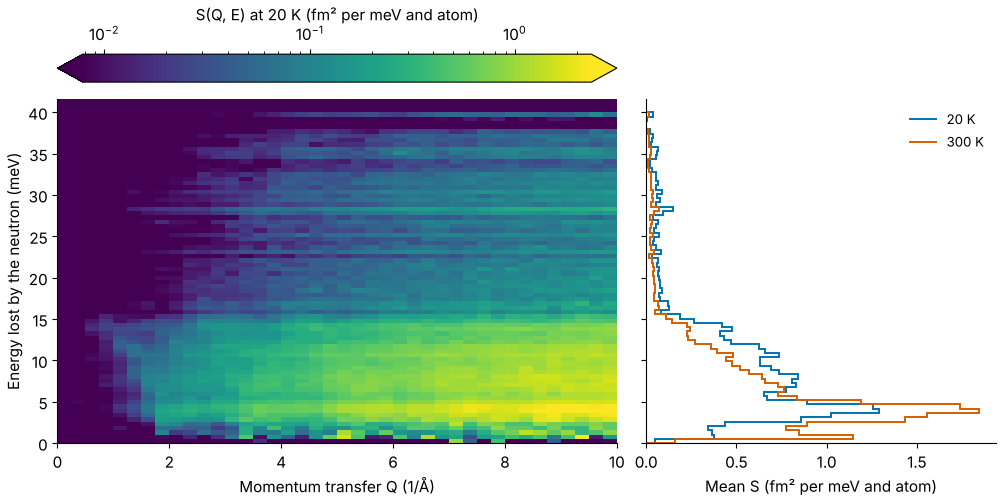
The coherent one-phonon scattering by a powder of ordering F4-1 at 20 K (left, on a logarithmic scale), and its mean over Q from 2 to 10 1/Å at two temperatures (right). The speckle comes from sampling 100 vectors in each shell of Q.

These are the peaks of the mean spectrum at 20 K. A peak is a bin, 0.52 meV wide, that stands over three combined standard errors above the dip between it and any higher one. The search starts after the first bin that lies wholly above 0.1 THz, and at most the ten highest are listed.

| Energy (meV) | THz | S (fm² per meV and atom) | Standard error of S over ten batches of directions |
| --- | --- | --- | --- |
| 3.9 | 0.94 | 1.2891 | ±0.0198 |
| 8.1 | 1.95 | 0.8390 | ±0.0134 |
| 10.6 | 2.58 | 0.7380 | ±0.0093 |
| 13.8 | 3.33 | 0.4757 | ±0.0080 |
| 16.4 | 3.96 | 0.1248 | ±0.0025 |
| 18.4 | 4.46 | 0.0862 | ±0.0026 |
| 23.1 | 5.59 | 0.0817 | ±0.0022 |
| 28.3 | 6.85 | 0.1470 | ±0.0038 |
| 29.4 | 7.10 | 0.0737 | ±0.0021 |
| 30.4 | 7.35 | 0.0858 | ±0.0018 |

## Limits

As a test, six supercells were drawn from the harmonic phonons' own distribution of displacements, with zero-point motion. This is the rms force that the harmonic constants miss in them, as a share of the whole, at the first of 100, 300 and 600 K where it passes 40%. The test's supercell is smaller than the phonons', and has harmonic constants of its own. A large share need not shift an element's mean frequency much.

| T (K) | All atoms of ordering F4-1 | Cl | Ca | Sr | Cs | Eu | Hg | Pb |
| --- | --- | --- | --- | --- | --- | --- | --- | --- |
| 300 | 56% | 54% | 32% | 29% | 75% | 29% | 60% | 37% |

Ordering F4-49 gives no value. In the learned potential 0.36% of its harmonic modes are imaginary beyond 0.3i THz, down to 0.57i THz, in a supercell of 1260 atoms. Most of those modes are interpolated between the supercell's own wave vectors. At q = (−1/5, 2/5, 2/5) in the conventional cell's reciprocal axes, interpolation gives 0.57i THz, and a supercell that holds that wave vector gives 0.56i THz. So the structure may distort when cold. Values that start from harmonic phonons are given only where that share is at most 0.3%. Thermal motion may still hold the structure, which only dynamics can show. The bars cover the sampling alone. Incoherent scattering, absorption, scattering by several phonons and the modes' widths are left out, as is which Q and E an instrument can reach. In ordering F4-1 56% of the rms force at 300 K isn't harmonic, so its values at that temperature and above are rough. No separate long-range electric term is added to the phonons, so the splitting of longitudinal from transverse optical modes is missing at Γ and rough near it. Neutrons are strongly absorbed by natural Eu and Hg, and that absorption is left out. The potential has no spins, and magnetic scattering is left out. The scattering length of Eu is complex and depends on energy, and one real number is used for it.
